# Growing a film: the amorphous limit and substrates: LiLaYGe3Se9Cl, polymorph F1

The nominal charges in LiLaYGe3Se9Cl are Li +1, La +3, Y +3, Ge +4, Se -2 and Cl -1.

Five copies of S1, of 128 atoms each, were melted in the learned potential at 2500 K, which is superheated and no melting point, and held there for 8 ps. Each liquid was relaxed as it stood, and also cooled from 1875 to 500 K at 43 K/ps and then relaxed.

To melt it, the crystal was expanded and heated in steps. The slowest element's mean square displacement in each step, as the median of the five, and then in each held liquid over its second half:
```
1200 K  0.41 Å²
1600 K  0.81 Å²
2000 K  2.51 Å²
2500 K  8.41 Å²
in the liquids: 14.8 18.1 17.2 16.6 16.4 Å²
```

Energies in meV/atom at 0 K. Strongest Bragg peak (S1 has 0.97; above 0.5 not counted as a glass). Share of the nominal anions bonded to another one.
```
melt  quench   E - E(S1)  V/V(S1)  Bragg peak  paired anions
   1  at once     +197.3     0.93        0.15           0.45
   2  at once     +210.4     0.89        0.12           0.49
   3  at once     +183.3     0.87        0.14           0.46
   4  at once     +163.5     0.91        0.12           0.47
   5  at once     +194.2     0.88        0.13           0.46
   1  cooled       +95.3     0.88        0.11           0.25
   2  cooled      +105.3     0.90        0.12           0.28
   3  cooled      +104.9     0.88        0.11           0.29
   4  cooled      +103.0     0.88        0.14           0.29
   5  cooled      +101.8     0.87        0.14           0.31
at once: 5 glasses, lowest +163.5, mean +189.7, standard deviation 17.6
cooled: 5 glasses, lowest +95.3, mean +102.1, standard deviation 4.0
```

The samples are small and were cooled in picoseconds, so a real amorphous film would lie lower, and the limit is an upper bound. The standard deviation is between melts, and leaves out the error of the potential. Only lattices were compared, with nothing calculated of the interface or of reactions at it. Matches in large cells often arise by chance. The glasses have more bonds between anions than the crystal, so they aren't quite the same compound in another arrangement.

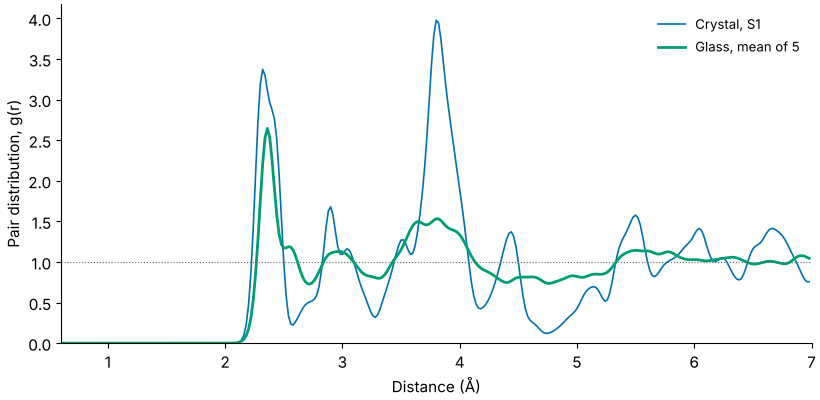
The pair distribution of all atoms in S1 and in the cooled glasses, broadened by 0.05 Å.

Each close polymorph's matches follow. Planes are indexed in the conventional cell on the first line, and a positive strain stretches the film.

```
F1: Pm, a b c 12.171 15.353 12.301, angles 90.0 118.9 90.0, from DFT, at this ordering's positions with shared sites taken as one
substrates that match: 0 of 29
```

```
F3: P1, a b c 12.119 12.135 15.330, angles 90.1 90.2 118.0, from DFT, at this ordering's positions with shared sites taken as one
substrates that match: 0 of 29
```

```
F2: P1, a b c 12.151 12.163 15.342, angles 89.9 89.6 61.6, from DFT, at this ordering's positions with shared sites taken as one
substrates that match: 0 of 29
```

```
S14: P1, a b c 12.131 12.141 15.373, angles 89.9 89.3 61.6, from DFT
substrates that match: 0 of 29
```

```
S23: P1, a b c 12.034 12.228 15.361, angles 90.0 90.1 118.5, from DFT
substrates that match: 0 of 29
```

```
S33: P1, a b c 12.073 12.286 15.345, angles 89.7 89.7 61.5, from DFT
substrates that match: 0 of 29
```

```
S19: P1, a b c 12.104 12.261 15.416, angles 90.2 90.3 118.9, from DFT
substrates that match: 0 of 29
```

```
S38: P1, a b c 12.128 12.130 15.416, angles 89.9 89.6 61.3, from DFT
substrates that match: 0 of 29
```

```
S790: P1, a b c 11.627 12.622 12.628, angles 110.0 107.9 107.8, from DFT
substrates that match: 0 of 29
```

```
S648: P1, a b c 11.614 12.269 12.606, angles 119.1 107.9 90.0, from DFT
substrates that match: 0 of 29
```

```
S779: P1, a b c 11.835 11.897 11.949, angles 119.6 90.0 90.0, from DFT
substrates that match: 0 of 29
```

```
S898: P1, a b c 11.602 12.635 12.694, angles 109.8 107.7 107.9, from DFT
substrates that match: 0 of 29
```

```
S800: P1, a b c 11.818 11.861 11.878, angles 118.7 90.1 90.0, from DFT
substrate  face        film plane  cells, film:substrate  area (Å²)  film's strains (%)
LiF        (0 0 1)     (1 0 0)                      1:15      118.6  -1.39 -2.64
substrates that match: 1 of 29
```

Those substrates' conventional cells, in Å, as relaxed in r²SCAN+rVV10:
```
LiF      Fm-3m     3.977 3.977 3.977
```
